# The orderings of TaVAu2O6 on framework F4

The nominal charges in TaVAu2O6 are Ta +5, V +5, Au +1 and O -2. This lists ways in which its elements can be arranged on one framework, each relaxed, atoms and cell together. These energies come from a learned interatomic potential, not from DFT, and are for static structures at zero pressure.

Framework F4 was taken from state S3329. In its cell of 60 atoms, V and Ta share sites, which gives 924 arrangements. With the shared sites taken as alike it has space group P1, and 2 symmetry operations map the cell on itself. Symmetry leaves 472 distinct ones, and all were relaxed. In 14 the atoms left the framework as they relaxed.

The mean cell, in Å and degrees: a 7.359, b 8.088, c 15.480, α 89.5, β 89.0, γ 116.3
Its other atoms, in fractional coordinates:
Au 0.021 0.843 0.370
Au 0.004 0.990 0.986
Au 0.039 0.143 0.702
Au 0.210 0.500 0.679
Au 0.193 0.474 0.366
Au 0.287 0.540 0.000
Au 0.518 0.843 0.373
Au 0.497 0.993 0.988
Au 0.540 0.151 0.702
Au 0.728 0.508 0.684
Au 0.692 0.474 0.365
Au 0.793 0.541 0.000
O 0.213 0.933 0.189
O 0.359 0.132 0.805
O 0.188 0.959 0.475
O 0.320 0.202 0.316
O 0.071 0.261 0.456
O 0.222 0.369 0.898
O 0.100 0.210 0.172
O 0.380 0.189 0.987
O 0.215 0.167 0.601
O 0.447 0.486 0.527
O 0.489 0.490 0.183
O 0.545 0.536 0.811
O 0.828 0.690 0.278
O 0.412 0.829 0.784
O 0.325 0.727 0.549
O 0.357 0.718 0.096
O 0.634 0.814 0.658
O 0.630 0.816 0.923
O 0.711 0.931 0.188
O 0.853 0.121 0.805
O 0.683 0.962 0.477
O 0.820 0.201 0.314
O 0.573 0.263 0.456
O 0.728 0.370 0.898
O 0.598 0.213 0.171
O 0.879 0.182 0.990
O 0.719 0.179 0.601
O 0.949 0.488 0.520
O 0.989 0.488 0.181
O 0.047 0.536 0.811
O 0.327 0.691 0.279
O 0.916 0.828 0.790
O 0.814 0.725 0.539
O 0.862 0.717 0.097
O 0.104 0.797 0.660
O 0.135 0.815 0.922
The shared sites:
1 0.447 0.304 0.886
2 0.325 0.200 0.206
3 0.296 0.246 0.497
4 0.639 0.788 0.811
5 0.695 0.707 0.183
6 0.601 0.757 0.553
7 0.941 0.294 0.888
8 0.824 0.199 0.203
9 0.796 0.245 0.496
10 0.138 0.783 0.812
11 0.192 0.706 0.184
12 0.095 0.749 0.551

Each line gives the elements on the shared sites in that order, the space group before relaxing if it isn't P1, the number of arrangements that symmetry makes the same as this one, the relaxed volume in Å³/atom, and the energy in meV per atom above the lowest state of TaVAu2O6 that the search found. These are the 100 lowest of the 472, in no order.

V V Ta V V Ta Ta Ta V Ta Ta V, ×2, 14.02, +200.1
Ta V V V Ta Ta V Ta V V Ta Ta, ×2, 14.19, +194.0
Ta V V Ta Ta Ta V Ta V V V Ta, ×2, 14.06, +200.5
V Ta Ta V V Ta V Ta V Ta Ta V, ×2, 13.90, +188.1
V V Ta Ta Ta V V Ta Ta Ta V V, ×2, 14.04, +199.2
V Ta V V V Ta V V Ta Ta Ta Ta, ×2, 13.98, +199.4
Ta V Ta Ta Ta Ta V V Ta V V V, ×2, 13.90, +199.9
V V Ta Ta V Ta Ta Ta V V Ta V, ×2, 14.23, +185.2
V Ta Ta V Ta Ta Ta Ta V V V V, ×2, 14.27, +198.3
V Ta Ta V V V V Ta Ta Ta Ta V, ×2, 14.10, +195.5
Ta V Ta V Ta V Ta V Ta V V Ta, ×2, 14.50, +199.7
V V Ta V Ta V V Ta Ta Ta Ta V, ×2, 13.71, +188.2
Ta V V V Ta V Ta Ta V Ta Ta V, ×2, 15.06, +197.5, left the framework
V V V V V Ta Ta V Ta Ta Ta Ta, ×2, 14.00, +200.2
V V Ta V V Ta V Ta Ta Ta V Ta, ×2, 13.48, +197.1
V Ta Ta Ta V Ta V Ta V V Ta V, ×2, 13.71, +197.9
V V V V V Ta Ta Ta Ta V Ta Ta, ×2, 14.10, +191.9
V Ta V Ta Ta V V Ta Ta V Ta V, ×2, 13.78, +195.8
V Ta Ta Ta V Ta V V V Ta Ta V, ×2, 14.07, +189.7
Ta V V Ta Ta Ta V V V V Ta Ta, ×2, 14.22, +200.3
V Ta Ta V V V Ta V V Ta Ta Ta, ×2, 14.07, +195.9
V Ta Ta V Ta Ta V V Ta V V Ta, ×2, 14.49, +198.0
V V V Ta Ta V Ta Ta Ta Ta V V, ×2, 14.05, +199.4
V Ta Ta V Ta Ta Ta V V V Ta V, ×2, 13.97, +188.5
Ta V V Ta Ta V V V Ta V Ta Ta, ×2, 14.25, +198.0, left the framework
Ta V V Ta V Ta Ta V V Ta V Ta, ×1, 14.08, +192.6
Ta Ta V V Ta Ta V V Ta V Ta V, ×2, 14.21, +194.9, left the framework
Ta Ta V Ta V Ta V V V Ta V Ta, ×2, 13.88, +199.3
V Ta Ta Ta Ta Ta Ta V V V V V, ×2, 14.48, +193.0
Ta V Ta V Ta Ta V Ta Ta V V V, ×2, 14.34, +197.5, left the framework
V Ta V V Ta V V Ta Ta V Ta Ta, ×2, 13.69, +193.1
Ta V Ta Ta V Ta V Ta V V Ta V, ×2, 14.19, +199.0
V Ta Ta V V Ta Ta V Ta V Ta V, ×2, 13.91, +200.6
Ta Ta V Ta V V V V Ta Ta Ta V, ×2, 14.16, +199.0
V V Ta V Ta V V V Ta Ta Ta Ta, ×2, 13.40, +190.9
Ta V Ta V V Ta V Ta V Ta Ta V, ×2, 14.08, +190.8
Ta Ta V Ta V V Ta V V Ta V Ta, ×2, 14.03, +198.3
Ta Ta V Ta Ta V Ta V Ta V V V, ×2, 14.48, +191.8
Ta Ta V V Ta V Ta V Ta V Ta V, ×2, 14.48, +188.5, left the framework
Ta Ta Ta V Ta V V Ta Ta V V V, ×2, 14.26, +187.7
Ta Ta V V Ta Ta V V Ta V V Ta, ×2, 14.30, +194.0
Ta Ta Ta V V V Ta Ta Ta V V V, ×1, 13.06, +199.1
V V Ta Ta Ta V V Ta Ta V V Ta, ×2, 14.06, +194.5
Ta V Ta Ta V V V V Ta Ta Ta V, ×2, 13.94, +199.5
Ta V V V Ta V Ta Ta V V Ta Ta, ×2, 14.52, +177.9, left the framework
Ta Ta Ta Ta Ta Ta V V V V V V, ×2, 14.12, +188.2
V V Ta V V Ta V Ta Ta Ta Ta V, ×2, 13.95, +170.3
Ta Ta Ta Ta Ta V V V Ta V V V, ×2, 14.07, +195.5
Ta V Ta V Ta Ta V V Ta V V Ta, ×2, 14.01, +199.8
Ta V V Ta Ta V V Ta Ta V Ta V, ×2, 14.20, +191.3
Ta V Ta V Ta V V Ta Ta V Ta V, ×2, 14.30, +196.4, left the framework
V V Ta V Ta Ta V V Ta Ta Ta V, ×2, 13.88, +188.9
Ta Ta Ta Ta V V V Ta Ta V V V, ×2, 13.64, +200.1
Ta Ta V Ta Ta V V V Ta V Ta V, ×2, 14.27, +200.3
Ta Ta Ta V V Ta V Ta V Ta V V, ×2, 13.93, +200.0
Ta V V Ta Ta Ta V V Ta V V Ta, ×2, 14.17, +195.7
Ta V Ta Ta Ta V V Ta Ta V V V, ×2, 14.10, +180.5, left the framework
V Ta Ta V Ta V V V Ta V Ta Ta, ×2, 13.78, +177.7
Ta V Ta Ta Ta Ta V Ta V V V V, ×2, 14.18, +192.2
V V V Ta V V Ta Ta Ta V Ta Ta, ×2, 14.16, +196.9
V V V Ta Ta V V Ta Ta V Ta Ta, ×2, 13.78, +200.3
Ta Ta Ta V V V V Ta Ta Ta V V, ×2, 13.17, +198.1
Ta V Ta V Ta V V Ta Ta Ta V V, ×2, 14.09, +194.6
Ta V Ta V V Ta Ta Ta V V Ta V, ×2, 14.27, +195.9
Ta Ta V Ta V V Ta V Ta Ta V V, ×2, 13.37, +200.4
Ta Ta V Ta Ta V V V Ta Ta V V, ×2, 14.11, +194.3
Ta Ta V Ta Ta V V Ta Ta V V V, ×2, 14.32, +189.2
Ta V Ta V Ta Ta V V V Ta Ta V, ×2, 13.86, +199.6
Ta V V V Ta Ta V Ta Ta V V Ta, ×2, 14.22, +199.9
Ta V V Ta V Ta V Ta V Ta Ta V, ×2, 14.70, +198.4
Ta Ta V V Ta V V Ta Ta V Ta V, ×2, 14.25, +198.9
Ta Ta Ta V V Ta V V V Ta Ta V, ×2, 14.06, +184.7
Ta V Ta Ta Ta V V V Ta Ta V V, ×2, 13.87, +200.2
Ta V V Ta Ta V V Ta V V Ta Ta, ×2, 14.18, +198.8, left the framework
Ta V Ta Ta Ta V Ta V V V V Ta, ×2, 14.26, +194.6
Ta Ta Ta Ta V Ta V V V V Ta V, ×2, 14.04, +196.0
V V Ta V V Ta Ta Ta Ta V Ta V, ×2, 14.20, +195.6
Ta Ta Ta Ta Ta V V V V V V Ta, ×2, 14.11, +182.2
V V Ta V Ta V Ta Ta Ta V V Ta, ×2, 14.43, +191.9, left the framework
Ta Ta V Ta Ta Ta V Ta V V V V, ×2, 13.90, +199.8
Ta Ta Ta Ta V V V V Ta Ta V V, ×2, 13.23, +200.1
V V Ta Ta Ta Ta Ta Ta V V V V, ×2, 13.95, +199.9
Ta Ta Ta V V Ta V V V Ta V Ta, ×2, 13.57, +193.9
V Ta Ta V Ta V V Ta Ta Ta V V, ×2, 13.69, +196.8
V Ta Ta V V Ta Ta Ta V V Ta V, ×2, 14.34, +181.3
Ta Ta Ta V Ta Ta V V Ta V V V, ×2, 14.17, +198.9
Ta V Ta V Ta Ta Ta V Ta V V V, ×2, 14.62, +196.8
V Ta Ta V Ta V V Ta Ta V Ta V, ×1, 13.61, +199.8
Ta Ta V V Ta V Ta Ta V V Ta V, ×1, 14.30, +199.8
V V Ta Ta V Ta V Ta V Ta Ta V, ×2, 14.06, +199.1
Ta Ta V V Ta V Ta V V Ta Ta V, ×2, 14.62, +193.6, left the framework
V Ta Ta Ta V Ta Ta V V V Ta V, ×2, 14.38, +189.7
V Ta Ta Ta Ta V Ta V V V V Ta, ×2, 14.48, +192.4
V Ta Ta Ta Ta Ta V V V V Ta V, ×2, 13.58, +197.3
V V Ta V Ta Ta V V Ta Ta V Ta, ×2, 13.90, +197.1
Ta V Ta V Ta Ta V Ta V V V Ta, ×2, 14.00, +197.5
V Ta Ta Ta Ta Ta V V V Ta V V, ×2, 14.47, +198.1
Ta Ta V V Ta Ta V V V V Ta Ta, ×2, 14.07, +188.0, left the framework
V Ta Ta V Ta V Ta V V Ta V Ta, ×2, 14.12, +194.6
V Ta Ta V V Ta Ta V V Ta Ta V, ×2, 14.04, +189.7

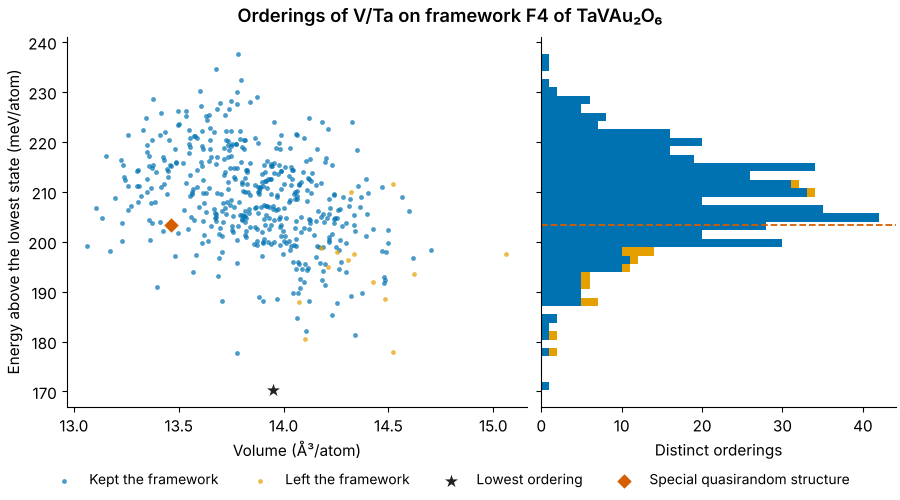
The 472 distinct orderings of V/Ta in the 60-atom cell of framework F4 lie from +170.3 to +237.7 meV/atom once relaxed. The special quasirandom structure lies at +203.4. The mean over all arrangements is +208.3. In 14 the atoms left the framework.
